# Growing a film: the amorphous limit and substrates: K2Rb2AgHgAs6S18, polymorph F1

The nominal charges in K2Rb2AgHgAs6S18 are K +1, Rb +1, Ag +1, Hg +1, As +5 and S -2.

Five copies of S1, of 120 atoms each, were melted in the learned potential at 2000 K, which is superheated and no melting point, and held there for 8 ps. Each liquid was relaxed as it stood, and also cooled from 1500 to 400 K at 34.4 K/ps and then relaxed.

To melt it, the crystal was expanded and heated in steps. The slowest element's mean square displacement in each step, as the median of the five, and then in each held liquid over its second half:
```
1200 K  1.12 Å²
1600 K  3.89 Å²
2000 K  6.71 Å²
in the liquids: 24.7 7.4 29.1 22.2 17.9 Å²
```

Energies in meV/atom at 0 K. Strongest Bragg peak (S1 has 0.40; above 0.5 not counted as a glass, a test that a recrystallised sample would pass here). Share of the nominal anions bonded to another one.
```
melt  quench   E - E(S1)  V/V(S1)  Bragg peak  paired anions
   1  at once     +115.7     1.04        0.18           0.58
   2  at once     +106.6     1.05        0.14           0.58
   3  at once     +108.3     1.07        0.14           0.56
   4  at once      +92.9     1.05        0.14           0.60
   5  at once     +109.2     1.03        0.17           0.51
   1  cooled       +71.8     1.04        0.10           0.56
   2  cooled       +64.6     1.05        0.13           0.51
   3  cooled       +81.2     1.05        0.12           0.56
   4  cooled       +64.0     1.06        0.10           0.54
   5  cooled       +59.0     1.06        0.14           0.50
at once: 5 glasses, lowest +92.9, mean +106.5, standard deviation 8.4
cooled: 5 glasses, lowest +59.0, mean +68.1, standard deviation 8.6
```

The samples are small and were cooled in picoseconds, so a real amorphous film would lie lower, and the limit is an upper bound. The standard deviation is between melts, and leaves out the error of the potential. Only lattices were compared, with nothing calculated of the interface or of reactions at it. Matches in large cells often arise by chance.

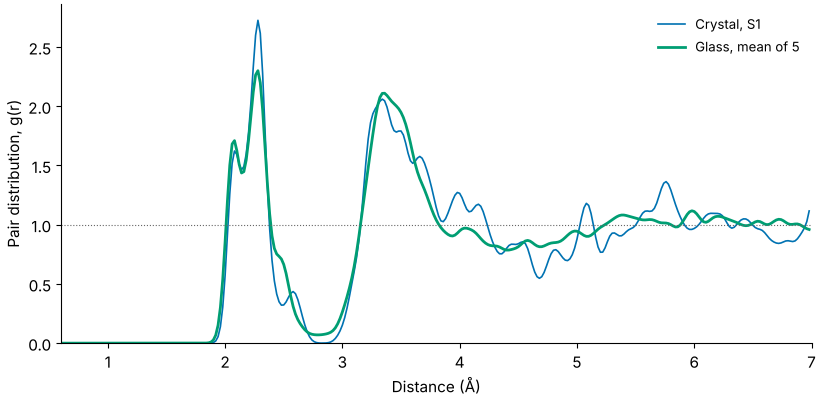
The pair distribution of all atoms in S1 and in the cooled glasses, broadened by 0.05 Å.

Each close polymorph's matches follow. Planes are indexed in the conventional cell on the first line, and a positive strain stretches the film.

```
F1: P1, a b c 7.162 14.943 15.328, angles 92.8 93.2 101.4, from DFT, at this ordering's positions with shared sites taken as one
substrate  face        film plane  cells, film:substrate  area (Å²)  film's strains (%)
InP        (1 1 1)     (0 0 1)                       1:7      105.0  +2.29 -2.11
substrates that match: 1 of 29
```

```
S5: P1, a b c 7.040 15.049 15.080, angles 86.0 82.3 89.9, from DFT
substrate  face        film plane  cells, film:substrate  area (Å²)  film's strains (%)
Al2O3      (1 1 -2 0)  (0 1 0)                       1:3      106.6  +2.78 -1.40
substrates that match: 1 of 29
```

```
S62: P1, a b c 7.114 14.936 15.204, angles 91.1 98.3 90.6, from DFT
substrate  face        film plane  cells, film:substrate  area (Å²)  film's strains (%)
Al2O3      (1 1 -2 0)  (0 1 0)                       1:3      106.6  +2.43 -2.75
substrates that match: 1 of 29
```

```
S37: P1, a b c 6.954 14.927 15.660, angles 94.7 93.1 97.9, from DFT
substrates that match: 0 of 29
```

```
S47: P1, a b c 7.084 14.445 15.863, angles 95.3 93.5 98.7, from DFT
substrates that match: 0 of 29
```

```
S164: P1, a b c 7.063 14.792 15.619, angles 96.2 93.4 98.6, from DFT
substrates that match: 0 of 29
```

```
S105: P1, a b c 7.022 15.237 15.237, angles 92.6 100.2 92.4, from DFT
substrates that match: 0 of 29
```

```
S84: P1, a b c 6.978 14.909 15.638, angles 94.0 92.3 100.0, from DFT
substrates that match: 0 of 29
```

```
S77: P1, a b c 6.938 14.649 16.051, angles 93.0 92.6 100.0, from DFT
substrate  face        film plane  cells, film:substrate  area (Å²)  film's strains (%)
Ge         (1 1 1)     (0 1 0)                       1:8      110.7  +2.02 -2.44
GaAs       (1 1 1)     (0 1 0)                       1:8      110.6  +1.94 -2.52
substrates that match: 2 of 29
```

Those substrates' conventional cells, in Å, as relaxed in r²SCAN+rVV10:
```
InP      F-43m     5.887 5.887 5.887
Al2O3    R-3c      4.750 4.750 12.962
Ge       Fd-3m     5.654 5.654 5.654
GaAs     F-43m     5.649 5.649 5.649
```
